# The orderings of Sr4Cu8Si5Se3O24 on framework F2

The nominal charges in Sr4Cu8Si5Se3O24 are Sr +2, Cu +1, Si +4, Se +4 and O -2. This lists ways in which its elements can be arranged on one framework, each relaxed, atoms and cell together. These energies come from a learned interatomic potential, not from DFT, and are for static structures at zero pressure.

Framework F2 was taken from state S2. In its cell of 44 atoms, Si and Se share sites, which gives 56 arrangements. With the shared sites taken as alike it has space group P1, and 1 symmetry operations map the cell on itself. Symmetry leaves 56 distinct ones, and all were relaxed. In 23 the atoms left the framework as they relaxed.

The mean cell, in Å and degrees: a 7.136, b 8.172, c 11.878, α 77.1, β 90.5, γ 73.4
Its other atoms, in fractional coordinates:
Sr 0.102 0.301 0.109
Sr 0.864 0.249 0.462
Sr 0.573 0.673 0.822
Sr 0.028 0.840 0.043
Cu 0.779 0.875 0.621
Cu 0.026 0.499 0.618
Cu 0.861 0.227 0.858
Cu 0.963 0.801 0.376
Cu 0.677 0.690 0.285
Cu 0.317 0.904 0.278
Cu 0.468 0.997 0.462
Cu 0.554 0.527 0.114
O 0.616 0.363 0.889
O 0.534 0.061 0.950
O 0.565 0.140 0.531
O 0.174 0.285 0.587
O 0.409 0.275 0.744
O 0.388 0.985 0.706
O 0.077 0.566 0.396
O 0.133 0.281 0.327
O 0.917 0.642 0.710
O 0.912 0.649 0.926
O 0.169 0.556 0.183
O 0.230 0.386 0.928
O 0.342 0.833 0.438
O 0.634 0.552 0.425
O 0.470 0.744 0.014
O 0.304 0.987 0.120
O 0.529 0.604 0.628
O 0.694 0.847 0.146
O 0.055 0.036 0.855
O 0.200 0.733 0.809
O 0.894 0.110 0.118
O 0.667 0.320 0.209
O 0.966 0.022 0.638
O 0.838 0.036 0.339
The shared sites:
1 0.127 0.968 0.741
2 0.388 0.186 0.642
3 0.460 0.265 0.879
4 0.059 0.592 0.832
5 0.188 0.462 0.318
6 0.497 0.907 0.058
7 0.481 0.642 0.508
8 0.730 0.132 0.209

Each line gives the elements on the shared sites in that order, the space group before relaxing if it isn't P1, the number of arrangements that symmetry makes the same as this one, the relaxed volume in Å³/atom, and the energy in meV per atom above the lowest state of Sr4Cu8Si5Se3O24 that the search found. 

Si Se Si Si Si Si Se Se, ×1, 14.62, +101.5
Si Si Si Si Se Se Si Se, ×1, 14.68, +66.1
Si Se Si Si Si Se Si Se, ×1, 14.00, +114.7
Se Se Si Si Se Si Si Si, ×1, 14.24, +78.2, left the framework
Si Si Se Si Si Se Se Si, ×1, 15.33, +116.7, left the framework
Se Si Si Si Si Se Se Si, ×1, 15.14, +124.4, left the framework
Si Se Se Si Se Si Si Si, ×1, 13.90, +102.6, left the framework
Si Si Si Si Se Si Se Se, ×1, 14.37, +1.1
Se Si Si Se Si Si Se Si, ×1, 15.19, +101.0
Si Se Si Se Si Si Si Se, ×1, 15.05, +157.8
Si Si Se Se Si Si Se Si, ×1, 15.03, +73.4, left the framework
Se Si Si Se Si Se Si Si, ×1, 14.26, +156.2
Si Si Si Se Se Si Si Se, ×1, 14.62, +78.3
Si Si Se Se Si Se Si Si, ×1, 14.81, +137.7, left the framework
Si Si Se Se Si Si Si Se, ×1, 13.57, +116.3
Si Se Si Se Si Si Se Si, ×1, 14.77, +123.4, left the framework
Si Si Si Se Se Se Si Si, ×1, 13.92, +128.3
Se Si Si Se Si Si Si Se, ×1, 14.45, +104.6
Si Se Si Se Si Se Si Si, ×1, 15.58, +166.3, left the framework
Si Si Si Se Se Si Se Si, ×1, 14.29, +44.5
Si Si Si Si Se Se Se Si, ×1, 14.89, +59.8, left the framework
Se Se Se Si Si Si Si Si, ×1, 14.51, +105.4, left the framework
Se Si Si Si Si Si Se Se, ×1, 14.08, +37.9
Si Si Se Si Si Si Se Se, ×1, 14.48, +97.6
Se Si Si Si Si Se Si Se, ×1, 13.84, +85.8
Si Si Se Si Si Se Si Se, ×1, 14.80, +105.5
Si Se Si Si Si Se Se Si, ×1, 15.23, +105.5, left the framework
Se Si Se Si Se Si Si Si, ×1, 13.86, +86.5, left the framework
Se Si Si Se Se Si Si Si, ×1, 14.41, +79.5
Si Si Si Se Si Se Si Se, ×1, 14.35, +106.5
Si Si Se Se Se Si Si Si, ×1, 14.94, +109.8
Si Se Se Se Si Si Si Si, ×1, 15.86, +110.2, left the framework
Si Si Si Se Si Si Se Se, ×1, 14.88, +84.6
Se Se Si Se Si Si Si Si, ×1, 14.47, +147.2
Si Se Si Si Se Si Si Se, ×1, 14.27, +87.5
Si Si Se Si Se Si Se Si, ×1, 14.04, +60.8
Se Se Si Si Si Se Si Si, ×1, 14.91, +178.9, left the framework
Si Se Se Si Si Se Si Si, ×1, 14.25, +131.3, left the framework
Se Si Si Si Se Si Se Si, ×1, 14.05, +47.1
Si Si Si Si Si Se Se Se, ×1, 14.90, +71.4
Se Si Se Si Si Si Si Se, ×1, 14.08, +84.3, left the framework
Si Si Se Si Se Se Si Si, ×1, 14.46, +116.0
Se Se Si Si Si Si Se Si, ×1, 14.36, +99.5, left the framework
Si Se Se Si Si Si Se Si, ×1, 15.15, +91.0, left the framework
Se Si Si Si Se Se Si Si, ×1, 15.20, +130.0, left the framework
Se Si Si Si Se Si Si Se, ×1, 14.65, +76.5
Si Si Se Si Se Si Si Se, ×1, 14.11, +85.8
Se Si Se Si Si Se Si Si, ×1, 14.66, +112.1, left the framework
Si Se Si Si Se Si Se Si, ×1, 14.20, +57.2
Si Se Se Si Si Si Si Se, ×1, 14.40, +121.9
Se Se Si Si Si Si Si Se, ×1, 14.29, +69.5
Se Si Se Si Si Si Se Si, ×1, 15.08, +90.4, left the framework
Si Se Si Si Se Se Si Si, ×1, 14.90, +146.4
Si Se Si Se Se Si Si Si, ×1, 14.26, +100.0
Si Si Si Se Si Se Se Si, ×1, 14.64, +111.8, left the framework
Se Si Se Se Si Si Si Si, ×1, 14.49, +143.5, left the framework

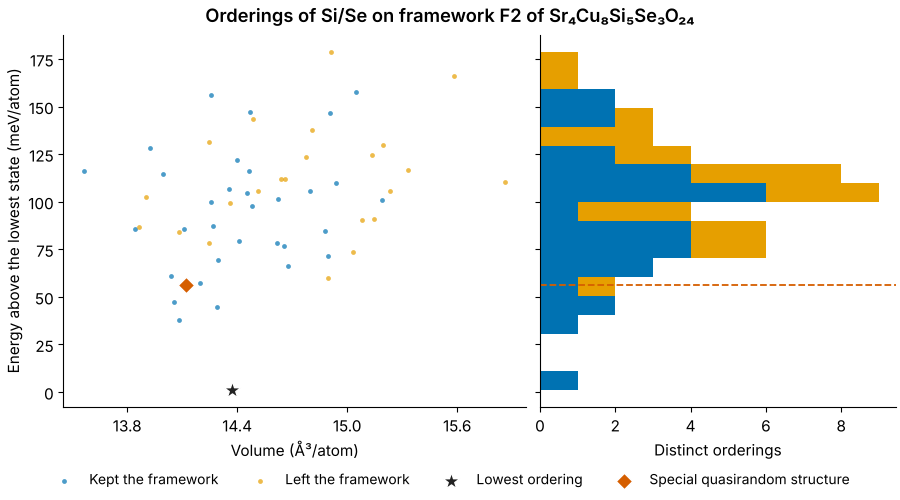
The 56 distinct orderings of Si/Se in the 44-atom cell of framework F2 lie from +1.1 to +178.9 meV/atom once relaxed. The special quasirandom structure lies at +56.4. The mean over all arrangements is +100.5. In 23 the atoms left the framework.
